# The vibrations of MgAlAt5

The nominal charges in MgAlAt5 are Mg +2, Al +3 and At -1. These are the harmonic vibrations of its low states, in the open learned potential PET-MAD (pet-mad-s v1.6.0), an open potential that learned r²SCAN.

## S1, at 0.0 meV/atom

Harmonic phonons, in a supercell of 56 atoms: the mean frequency is 2.79 THz and the highest 11.32 THz.
This small supercell only interpolates most wave vectors, so imaginary modes in it are weak evidence of instability. They came out at q = (0, 0.5, 0.5), 0.50i THz; q = (0, 0.5, 0), 0.50i THz.
The zero-point energy is 17.3 meV/atom. The vibrational free energy is -92.8 meV/atom at 300 K and -537.5 at 900 K, with entropies of 6.69 and 9.94 k per atom.

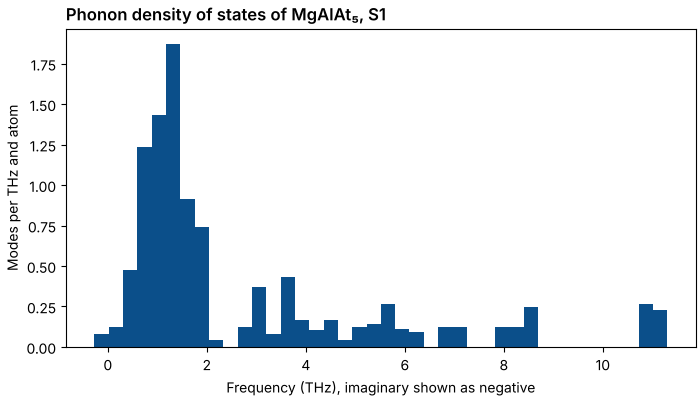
The harmonic phonon density of states of S1, from a supercell of 56 atoms in the learned potential. The mean frequency is 2.79 THz and the highest 11.30 THz.
